# Inelastic neutron scattering: Cs8Na8LiGaCuAgCl20, polymorph S353

The nominal charges in Cs8Na8LiGaCuAgCl20 are Cs +1, Na +1, Li +1, Ga +1, Cu +1, Ag +1 and Cl -1.

The phonons here are calculated in the learned interatomic potential that was used for the structure search.

A neutron that creates a phonon loses that phonon's energy, so the scattering at each momentum transfer Q maps the spectrum. For one mode of angular frequency ω and eigenvector e, the strength is |Σ b·exp(−Q·U·Q/2)·(Q·e)/√m|²·(n + 1)·ħ/(2ω). Σ runs over the primitive cell's N atoms, b is the natural element's coherent scattering length in pymatgen's table, U the atom's mean square displacement, m its mass and n the mode's occupation. The dynamical matrix is taken at Q with the atoms' positions in its phases, so e already holds the phase factor through which the atoms interfere. S(Q, E) is the sum of the strengths in an energy bin, averaged over the directions of Q, and divided by N and by the bin's width. Modes under 0.1 THz are left out.

## Polymorph S353

The phonons are the learned potential's, from a supercell of 1320 atoms. In each of 40 shells of Q, 0.25 1/Å thick, 100 vectors were drawn at random. The table gives S(Q, E) in thousandths of fm² per meV and atom, averaged over ranges of Q in 1/Å. Empty rows are skipped. Below the optical modes the scattering comes from few of the vectors, and is the least sure. Warming fills the low modes, but its thermal factor also weakens every one-phonon line, so the warm spectrum can lie under the cold one at high energies.

| Energy (meV) | 20 K, Q 0 to 2 | 20 K, Q 2 to 4 | 20 K, Q 4 to 6 | 20 K, Q 6 to 8 | 20 K, Q 8 to 10 | 300 K, Q 2 to 10 |
| --- | --- | --- | --- | --- | --- | --- |
| 0.0 to 1.2 | 0.8 | 35.8 | 57.2 | 150.6 | 381.9 | 411.1 |
| 1.2 to 2.4 | 10.4 | 100.0 | 253.5 | 415.4 | 610.2 | 820.6 |
| 2.4 to 3.6 | 21.1 | 201.9 | 467.1 | 793.2 | 1050.7 | 1107.4 |
| 3.6 to 4.8 | 17.8 | 161.1 | 401.0 | 681.2 | 935.9 | 778.7 |
| 4.8 to 6.0 | 13.9 | 131.5 | 327.0 | 547.4 | 787.5 | 556.7 |
| 6.0 to 7.2 | 15.0 | 124.4 | 311.7 | 535.9 | 748.2 | 454.9 |
| 7.2 to 8.4 | 15.0 | 122.3 | 294.6 | 489.4 | 704.4 | 369.7 |
| 8.4 to 9.6 | 13.9 | 107.9 | 262.9 | 438.9 | 603.7 | 290.0 |
| 9.6 to 10.8 | 19.5 | 139.7 | 349.0 | 592.4 | 852.8 | 382.0 |
| 10.8 to 12.0 | 16.6 | 128.2 | 317.6 | 541.1 | 744.5 | 327.6 |
| 12.0 to 13.2 | 15.6 | 120.9 | 301.3 | 499.9 | 692.3 | 295.5 |
| 13.2 to 14.5 | 14.9 | 109.1 | 274.4 | 462.1 | 659.7 | 261.2 |
| 14.5 to 15.7 | 15.8 | 119.4 | 290.4 | 501.5 | 688.3 | 262.0 |
| 15.7 to 16.9 | 12.5 | 90.0 | 226.2 | 382.3 | 528.2 | 187.1 |
| 16.9 to 18.1 | 11.2 | 76.4 | 191.8 | 313.5 | 444.7 | 155.9 |
| 18.1 to 19.3 | 9.7 | 62.4 | 155.9 | 268.3 | 372.6 | 124.2 |
| 19.3 to 20.5 | 5.7 | 36.7 | 90.6 | 149.0 | 212.6 | 68.5 |
| 20.5 to 21.7 | 5.1 | 30.0 | 71.6 | 126.4 | 185.3 | 54.2 |
| 21.7 to 22.9 | 6.3 | 34.5 | 84.8 | 147.5 | 202.6 | 60.7 |
| 22.9 to 24.1 | 5.7 | 30.9 | 81.4 | 138.6 | 194.2 | 52.4 |
| 24.1 to 25.3 | 6.6 | 33.9 | 84.0 | 151.2 | 202.7 | 56.3 |
| 25.3 to 26.5 | 4.0 | 20.2 | 52.5 | 96.8 | 128.2 | 34.6 |
| 26.5 to 27.7 | 4.9 | 23.0 | 59.2 | 108.4 | 144.9 | 37.7 |
| 27.7 to 28.9 | 3.7 | 18.6 | 47.8 | 84.1 | 115.9 | 28.9 |
| 28.9 to 30.1 | 2.1 | 10.2 | 26.9 | 50.2 | 68.5 | 16.2 |
| 30.1 to 31.3 | 0.9 | 4.2 | 12.1 | 18.3 | 28.2 | 6.5 |
| 31.3 to 32.5 | 2.5 | 10.4 | 29.1 | 52.5 | 69.9 | 17.0 |
| 32.5 to 33.7 | 1.1 | 4.8 | 12.0 | 23.9 | 30.7 | 5.6 |
| 33.7 to 34.9 | 0.0 | 0.0 | 0.0 | 0.0 | 0.0 | 0.0 |
| 34.9 to 36.1 | 0.9 | 3.5 | 8.4 | 15.9 | 20.8 | 4.3 |
| 36.1 to 37.3 | 0.0 | 0.4 | 0.6 | 0.9 | 1.3 | 0.3 |
| 37.3 to 38.5 | 0.5 | 2.5 | 5.8 | 10.2 | 13.0 | 3.1 |
| 38.5 to 39.7 | 1.5 | 6.7 | 17.3 | 31.1 | 41.6 | 8.9 |
| 39.7 to 40.9 | 0.0 | 0.0 | 0.0 | 0.0 | 0.0 | 0.0 |
| 44.6 to 45.8 | 0.0 | 0.5 | 1.5 | 2.2 | 3.1 | 0.7 |
| 45.8 to 47.0 | 0.1 | 1.5 | 2.6 | 5.1 | 6.2 | 1.6 |

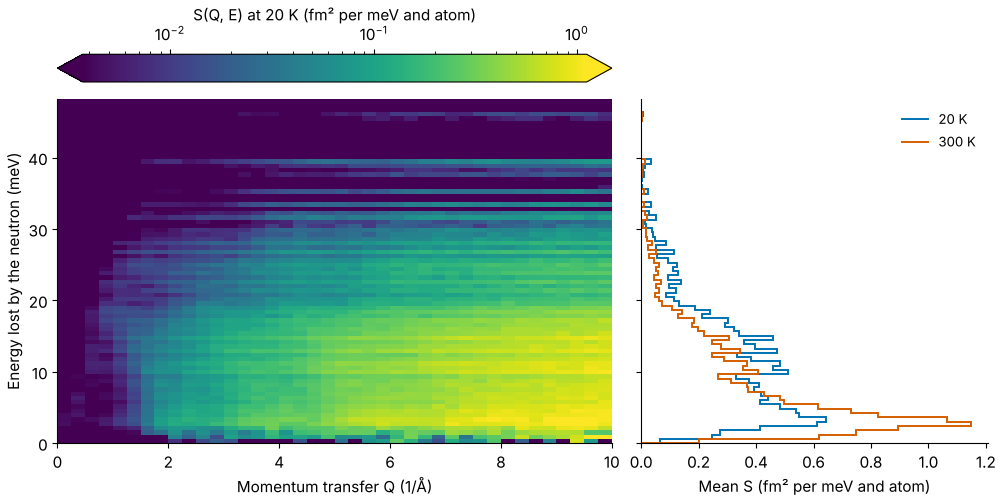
The coherent one-phonon scattering by a powder of S353 at 20 K (left, on a logarithmic scale), and its mean over Q from 2 to 10 1/Å at two temperatures (right). The speckle comes from sampling 100 vectors in each shell of Q.

These are the peaks of the mean spectrum at 20 K. A peak is a bin, 0.60 meV wide, that stands over three combined standard errors above the dip between it and any higher one. The search starts after the first bin that lies wholly above 0.1 THz, and at most the ten highest are listed.

| Energy (meV) | THz | S (fm² per meV and atom) | Standard error of S over ten batches of directions |
| --- | --- | --- | --- |
| 3.3 | 0.80 | 0.6431 | ±0.0134 |
| 6.3 | 1.53 | 0.4419 | ±0.0054 |
| 9.9 | 2.40 | 0.5096 | ±0.0102 |
| 11.1 | 2.69 | 0.4841 | ±0.0056 |
| 12.9 | 3.13 | 0.4729 | ±0.0067 |
| 14.8 | 3.57 | 0.4586 | ±0.0039 |
| 18.4 | 4.44 | 0.2412 | ±0.0048 |
| 22.6 | 5.46 | 0.1381 | ±0.0022 |
| 23.8 | 5.75 | 0.1289 | ±0.0014 |
| 25.0 | 6.04 | 0.1261 | ±0.0017 |

## Limits

As a test, six supercells were drawn from the harmonic phonons' own distribution of displacements, with zero-point motion. This is the rms force that the harmonic constants miss in them, as a share of the whole, at the first of 100, 300 and 600 K where it passes 40%. The test's supercell is smaller than the phonons', and has harmonic constants of its own. A large share need not shift an element's mean frequency much.

| T (K) | All atoms of S353 | Li | Na | Cl | Cu | Ga | Ag | Cs |
| --- | --- | --- | --- | --- | --- | --- | --- | --- |
| 100 | 37% | 33% | 46% | 36% | 29% | 22% | 38% | 28% |
| 300 | 45% | 36% | 48% | 45% | 34% | 33% | 57% | 46% |

The bars cover the sampling alone. Incoherent scattering, absorption, scattering by several phonons and the modes' widths are left out, as is which Q and E an instrument can reach. In S353 45% of the rms force at 300 K isn't harmonic, so its values at that temperature and above are rough. For Na in S353 46% of the rms force isn't harmonic at 100 K, so that element's motion is rough from there. No separate long-range electric term is added to the phonons, so the splitting of longitudinal from transverse optical modes is missing at Γ and rough near it.
